# Inelastic neutron scattering: K2TlAgHg2Sb6O18, polymorph S33

The nominal charges in K2TlAgHg2Sb6O18 are K +1, Tl +1, Ag +1, Hg +1, Sb +5 and O -2.

The phonons here are calculated in the learned interatomic potential that was used for the structure search.

A neutron that creates a phonon loses that phonon's energy, so the scattering at each momentum transfer Q maps the spectrum. For one mode of angular frequency ω and eigenvector e, the strength is |Σ b·exp(−Q·U·Q/2)·(Q·e)/√m|²·(n + 1)·ħ/(2ω). Σ runs over the primitive cell's N atoms, b is the natural element's coherent scattering length in pymatgen's table, U the atom's mean square displacement, m its mass and n the mode's occupation. The dynamical matrix is taken at Q with the atoms' positions in its phases, so e already holds the phase factor through which the atoms interfere. S(Q, E) is the sum of the strengths in an energy bin, averaged over the directions of Q, and divided by N and by the bin's width. Modes under 0.1 THz are left out.

## Polymorph S33

The phonons are the learned potential's, from a supercell of 2880 atoms. In each of 40 shells of Q, 0.25 1/Å thick, 100 vectors were drawn at random. The table gives S(Q, E) in thousandths of fm² per meV and atom, averaged over ranges of Q in 1/Å. Empty rows are skipped. Below the optical modes the scattering comes from few of the vectors, and is the least sure. Warming fills the low modes, but its thermal factor also weakens every one-phonon line, so the warm spectrum can lie under the cold one at high energies.

| Energy (meV) | 20 K, Q 0 to 2 | 20 K, Q 2 to 4 | 20 K, Q 4 to 6 | 20 K, Q 6 to 8 | 20 K, Q 8 to 10 | 300 K, Q 2 to 10 |
| --- | --- | --- | --- | --- | --- | --- |
| 0.0 to 2.6 | 1.6 | 15.2 | 41.7 | 72.9 | 123.1 | 192.6 |
| 2.6 to 5.2 | 4.8 | 46.4 | 117.0 | 216.9 | 315.5 | 451.6 |
| 5.2 to 7.8 | 3.7 | 35.3 | 87.9 | 168.3 | 250.6 | 296.4 |
| 7.8 to 10.4 | 1.3 | 15.4 | 36.2 | 71.3 | 104.9 | 116.7 |
| 10.4 to 13.0 | 1.8 | 16.9 | 41.0 | 81.0 | 112.1 | 113.9 |
| 13.0 to 15.6 | 1.1 | 13.8 | 31.8 | 60.0 | 82.0 | 78.9 |
| 15.6 to 18.2 | 1.0 | 12.8 | 30.4 | 57.7 | 76.5 | 68.4 |
| 18.2 to 20.8 | 0.9 | 11.8 | 29.5 | 59.0 | 78.5 | 63.2 |
| 20.8 to 23.5 | 1.2 | 15.4 | 38.7 | 76.2 | 101.2 | 74.2 |
| 23.5 to 26.1 | 1.1 | 15.0 | 36.5 | 70.1 | 98.5 | 67.2 |
| 26.1 to 28.7 | 1.2 | 12.2 | 32.0 | 62.0 | 81.9 | 55.2 |
| 28.7 to 31.3 | 1.2 | 9.3 | 24.9 | 45.9 | 65.6 | 40.5 |
| 31.3 to 33.9 | 1.5 | 13.2 | 32.2 | 59.8 | 89.0 | 51.4 |
| 33.9 to 36.5 | 1.5 | 13.4 | 33.5 | 61.0 | 93.3 | 52.2 |
| 36.5 to 39.1 | 1.3 | 11.1 | 26.8 | 47.8 | 78.5 | 41.9 |
| 39.1 to 41.7 | 0.6 | 5.9 | 16.2 | 27.5 | 42.0 | 23.0 |
| 41.7 to 44.3 | 0.7 | 6.1 | 16.2 | 29.2 | 41.5 | 22.7 |
| 44.3 to 46.9 | 0.4 | 2.8 | 7.5 | 13.6 | 18.6 | 10.3 |
| 46.9 to 49.5 | 0.8 | 4.6 | 13.6 | 23.1 | 33.5 | 17.7 |
| 49.5 to 52.1 | 1.7 | 9.6 | 26.7 | 46.9 | 70.4 | 35.9 |
| 52.1 to 54.7 | 2.0 | 11.4 | 30.3 | 52.5 | 78.1 | 39.9 |
| 54.7 to 57.3 | 1.1 | 6.3 | 16.7 | 29.9 | 44.8 | 22.4 |
| 57.3 to 59.9 | 0.7 | 4.3 | 9.4 | 18.1 | 26.3 | 13.2 |
| 59.9 to 62.5 | 0.8 | 3.8 | 9.5 | 17.7 | 28.2 | 13.2 |
| 62.5 to 65.1 | 1.8 | 6.7 | 16.6 | 29.2 | 47.0 | 22.0 |
| 65.1 to 67.7 | 0.0 | 0.1 | 0.5 | 0.7 | 1.5 | 0.6 |
| 67.7 to 70.4 | 0.3 | 1.2 | 3.0 | 5.3 | 8.5 | 3.9 |
| 70.4 to 73.0 | 0.1 | 1.7 | 4.5 | 7.6 | 11.4 | 5.7 |
| 73.0 to 75.6 | 0.1 | 2.1 | 6.0 | 10.0 | 13.2 | 7.1 |
| 75.6 to 78.2 | 0.1 | 2.4 | 7.0 | 11.7 | 16.4 | 8.4 |
| 78.2 to 80.8 | 0.1 | 2.5 | 7.0 | 12.1 | 18.4 | 8.9 |
| 80.8 to 83.4 | 0.2 | 2.6 | 6.9 | 12.5 | 18.6 | 9.0 |
| 83.4 to 86.0 | 0.3 | 3.1 | 7.5 | 14.7 | 21.9 | 10.4 |
| 86.0 to 88.6 | 0.3 | 2.7 | 7.3 | 12.5 | 21.2 | 9.5 |
| 88.6 to 91.2 | 0.5 | 2.9 | 8.1 | 14.4 | 24.1 | 10.8 |
| 91.2 to 93.8 | 0.5 | 2.2 | 6.3 | 11.2 | 17.5 | 8.1 |
| 93.8 to 96.4 | 0.4 | 1.6 | 4.6 | 7.3 | 12.1 | 5.5 |
| 96.4 to 99.0 | 0.2 | 1.3 | 3.1 | 5.0 | 8.4 | 3.8 |
| 99.0 to 101.6 | 0.3 | 1.2 | 3.3 | 5.7 | 9.0 | 4.1 |
| 101.6 to 104.2 | 0.9 | 2.9 | 7.6 | 13.7 | 22.6 | 10.1 |
| 104.2 to 106.8 | 0.9 | 2.4 | 6.4 | 11.9 | 19.6 | 8.6 |
| 106.8 to 109.4 | 0.4 | 1.2 | 3.1 | 5.8 | 9.5 | 4.1 |

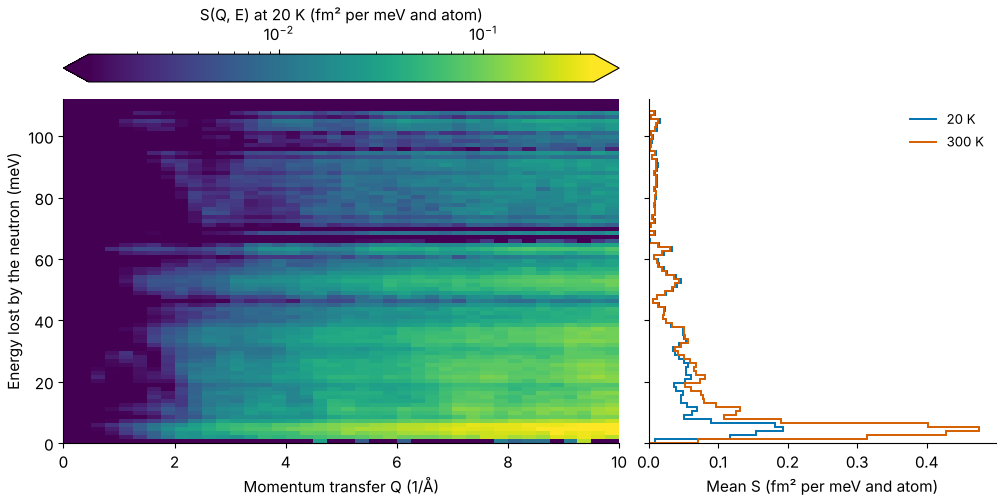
The coherent one-phonon scattering by a powder of S33 at 20 K (left, on a logarithmic scale), and its mean over Q from 2 to 10 1/Å at two temperatures (right). The speckle comes from sampling 100 vectors in each shell of Q.

These are the peaks of the mean spectrum at 20 K. A peak is a bin, 1.30 meV wide, that stands over three combined standard errors above the dip between it and any higher one. The search starts after the first bin that lies wholly above 0.1 THz, and at most the ten highest are listed.

| Energy (meV) | THz | S (fm² per meV and atom) | Standard error of S over ten batches of directions |
| --- | --- | --- | --- |
| 4.6 | 1.10 | 0.1933 | ±0.0025 |
| 11.1 | 2.68 | 0.0701 | ±0.0008 |
| 21.5 | 5.20 | 0.0616 | ±0.0010 |
| 25.4 | 6.14 | 0.0568 | ±0.0007 |
| 33.2 | 8.03 | 0.0538 | ±0.0008 |
| 52.8 | 12.76 | 0.0467 | ±0.0005 |
| 63.2 | 15.28 | 0.0341 | ±0.0005 |
| 86.6 | 20.95 | 0.0129 | ±0.0002 |
| 90.5 | 21.89 | 0.0131 | ±0.0003 |
| 104.9 | 25.36 | 0.0164 | ±0.0004 |

## Limits

As a test, six supercells were drawn from the harmonic phonons' own distribution of displacements, with zero-point motion. This is the rms force that the harmonic constants miss in them, as a share of the whole, at the first of 100, 300 and 600 K where it passes 40%. The test's supercell is smaller than the phonons', and has harmonic constants of its own. A large share need not shift an element's mean frequency much.

| T (K) | All atoms of S33 | O | K | Ag | Sb | Hg | Tl |
| --- | --- | --- | --- | --- | --- | --- | --- |
| 300 | 22% | 19% | 27% | 51% | 21% | 52% | 46% |

The bars cover the sampling alone. Incoherent scattering, absorption, scattering by several phonons and the modes' widths are left out, as is which Q and E an instrument can reach. For Hg in S33 52% of the rms force isn't harmonic at 300 K, so that element's motion is rough from there. No separate long-range electric term is added to the phonons, so the splitting of longitudinal from transverse optical modes is missing at Γ and rough near it. Neutrons are strongly absorbed by natural Hg, and that absorption is left out.
